# Raman spectra of a single crystal: Na5SbO, polymorph S1

The nominal charges in Na5SbO are Na +1, Sb -3 and O -2.

The modes are from r²SCAN+rVV10, and the response to a field from r²SCAN, in our DFT code.

A single crystal shows a mode's Raman tensor entry by entry. With the laser polarised along i and the analyser along j, a line's area goes as the square of the entry ij, summed over a degenerate mode's partners, times (ν₀ − ν)⁴ (n + 1)/ν, as in a powder. So turning the crystal sorts the lines by symmetry. The tensors are those calculated for the Raman spectrum, in the Cartesian axes of the relaxed cell, and are printed in its log.

The largest area is that of the mode at 176 cm⁻¹ (Ag) in the geometry zz, where the squared entry is 13.2536 Å⁴/amu. With that as 100, at 532 nm and 300 K, the areas are:

| cm⁻¹ | Symmetry | xx | yy | zz | yz | xz | xy |
| --- | --- | --- | --- | --- | --- | --- | --- |
| 41.0 | Ag | 1.9 | 33.8 | 0.0 | 0.0 | 0.0 | 0.0 |
| 51.7 | B1g | 0.0 | 0.0 | 0.0 | 0.0 | 0.0 | 1.0 |
| 60.3 | B2g | 0.0 | 0.0 | 0.0 | 0.0 | 3.3 | 0.0 |
| 75.2 | B3g | 0.0 | 0.0 | 0.0 | 0.8 | 0.0 | 0.0 |
| 75.5 | Ag | 0.8 | 6.8 | 31.7 | 0.0 | 0.0 | 0.0 |
| 75.8 | B1g | 0.0 | 0.0 | 0.0 | 0.0 | 0.0 | 6.0 |
| 76.8 | B3g | 0.0 | 0.0 | 0.0 | 26.7 | 0.0 | 0.0 |
| 79.5 | B2g | 0.0 | 0.0 | 0.0 | 0.0 | 0.3 | 0.0 |
| 91.3 | Ag | 10.7 | 0.0 | 4.1 | 0.0 | 0.0 | 0.0 |
| 98.5 | Ag | 44.7 | 31.5 | 29.4 | 0.0 | 0.0 | 0.0 |
| 99.3 | B2g | 0.0 | 0.0 | 0.0 | 0.0 | 7.3 | 0.0 |
| 101.9 | B1g | 0.0 | 0.0 | 0.0 | 0.0 | 0.0 | 1.9 |
| 102.5 | B3g | 0.0 | 0.0 | 0.0 | 0.6 | 0.0 | 0.0 |
| 113.5 | B2g | 0.0 | 0.0 | 0.0 | 0.0 | 2.0 | 0.0 |
| 119.8 | B1g | 0.0 | 0.0 | 0.0 | 0.0 | 0.0 | 3.0 |
| 121.0 | B3g | 0.0 | 0.0 | 0.0 | 6.5 | 0.0 | 0.0 |
| 132.5 | B1g | 0.0 | 0.0 | 0.0 | 0.0 | 0.0 | 0.1 |
| 140.4 | B2g | 0.0 | 0.0 | 0.0 | 0.0 | 26.7 | 0.0 |
| 142.0 | Ag | 38.5 | 10.5 | 32.4 | 0.0 | 0.0 | 0.0 |
| 148.2 | Ag | 9.2 | 8.8 | 13.2 | 0.0 | 0.0 | 0.0 |
| 159.6 | B1g | 0.0 | 0.0 | 0.0 | 0.0 | 0.0 | 4.2 |
| 171.3 | B2g | 0.0 | 0.0 | 0.0 | 0.0 | 9.8 | 0.0 |
| 176.3 | Ag | 6.8 | 37.7 | 100.0 | 0.0 | 0.0 | 0.0 |
| 180.0 | B3g | 0.0 | 0.0 | 0.0 | 0.2 | 0.0 | 0.0 |
| 185.3 | B3g | 0.0 | 0.0 | 0.0 | 7.5 | 0.0 | 0.0 |
| 198.8 | Ag | 31.8 | 20.8 | 5.8 | 0.0 | 0.0 | 0.0 |
| 205.9 | B1g | 0.0 | 0.0 | 0.0 | 0.0 | 0.0 | 11.5 |
| 210.2 | B3g | 0.0 | 0.0 | 0.0 | 35.9 | 0.0 | 0.0 |
| 211.2 | B2g | 0.0 | 0.0 | 0.0 | 0.0 | 5.3 | 0.0 |
| 213.6 | B1g | 0.0 | 0.0 | 0.0 | 0.0 | 0.0 | 12.5 |
| 221.2 | B2g | 0.0 | 0.0 | 0.0 | 0.0 | 4.1 | 0.0 |
| 233.1 | Ag | 0.1 | 36.2 | 46.4 | 0.0 | 0.0 | 0.0 |
| 243.5 | B3g | 0.0 | 0.0 | 0.0 | 2.3 | 0.0 | 0.0 |
| 247.4 | B2g | 0.0 | 0.0 | 0.0 | 0.0 | 0.1 | 0.0 |
| 259.1 | Ag | 6.5 | 1.2 | 18.9 | 0.0 | 0.0 | 0.0 |
| 283.3 | B2g | 0.0 | 0.0 | 0.0 | 0.0 | 0.0 | 0.0 |
| 294.3 | Ag | 0.0 | 35.1 | 0.4 | 0.0 | 0.0 | 0.0 |
| 315.9 | B2g | 0.0 | 0.0 | 0.0 | 0.0 | 0.1 | 0.0 |
| 342.4 | B3g | 0.0 | 0.0 | 0.0 | 1.0 | 0.0 | 0.0 |
| 356.1 | B1g | 0.0 | 0.0 | 0.0 | 0.0 | 0.0 | 1.2 |
| 362.5 | Ag | 0.1 | 3.4 | 4.2 | 0.0 | 0.0 | 0.0 |
| 385.9 | B2g | 0.0 | 0.0 | 0.0 | 0.0 | 5.1 | 0.0 |

The Raman tensors are static ones, which hold for a laser well below the crystal's electronic transitions. On its k-mesh, r²SCAN+rVV10 gives 1.35 eV for both the gap and the smallest direct gap. The r²SCAN run for the field gives a gap of 1.38 eV on its own mesh. HSE06 gives 1.47 eV, on the mesh of its run in a field. The laser's 2.33 eV is above every gap calculated here, so the crystal is likely to absorb the light and scatter it resonantly.

These gaps are only a guide to where absorption starts, since semilocal functionals tend to make gaps too small, a k-mesh can miss the band edges, and excitons are left out. The modes' frequencies and symmetries don't depend on the laser, but the strengths are those of scattering far from resonance, and a spectrum measured with this laser may have different ones.

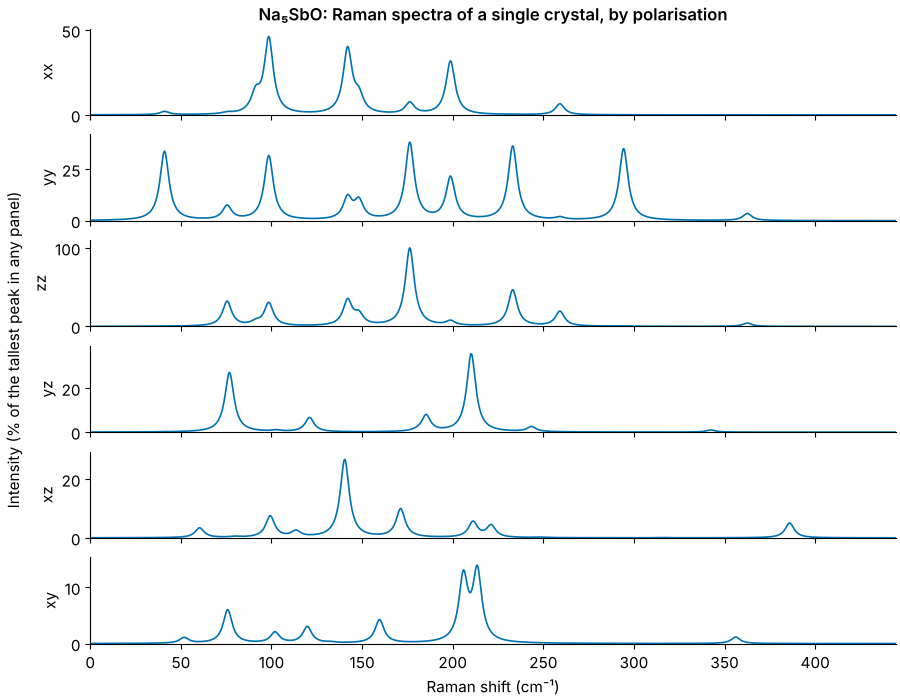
The Raman spectra of a single crystal of polymorph S1 of Na5SbO at 532 nm and 300 K, with resonance left out. Each panel's two letters are the Cartesian axes along which the incoming and the scattered light are polarised, and each has its own scale. Lines are drawn 6 cm⁻¹ wide.
